# X-ray absorption at the K edges: CaNi5Sn3, polymorph S1 (part 2 of 2)

Calculated with VASP (r²SCAN).

CaNi5Sn3 is treated as an alloy, with no charges.

## Ni3Sn2, a competing phase

With the PAW file's arbitrary constant, the hole changes the energy by (-434.481) − (-692.201) = 257.720 eV, and the lowest empty level is at 8.608 eV, with the Fermi level at 8.595. So on the scale with that constant, which isn't the photon's energy, the transitions begin at 257.733 eV. This site stands for Sn1.

A hole in Sn2's 1s shell, on a 4×4×4 mesh. The settings with the hole are below, and then the last cycles without it and with it.

```
ENCUT = 450
LREAL = Auto
NBANDS = 175
ISMEAR = 0
SIGMA = 0.1
NELECT = 315.0
METAGGA = R2SCAN
ICORELEVEL = 2
CLNT = 2
CLN = 1
CLL = 0
CLZ = 1

       N       E                     dE             d eps       ncg     rms          rms(c)
DAV:  17    -0.692264161082E+03    0.44372E-04   -0.16631E-04  5510   0.166E-01    0.304E-02
DAV:  18    -0.692264158723E+03    0.23589E-05   -0.41987E-05  4440   0.870E-02
   1 F= -.69226416E+03 E0= -.69220227E+03  d E =-.123786E+00
the core state eigenenergies are
  25-  1s -29112.5254  2s  -4409.2409  2p  -3963.0493  3s   -851.4436  3p   -704.4196
       3d   -478.1528  4s   -128.6596  4p    -83.7367

       N       E                     dE             d eps       ncg     rms          rms(c)
DAV:  15    -0.434606666549E+03    0.13381E-03   -0.62183E-04 13015   0.210E-01    0.517E-02
DAV:  16    -0.434606644404E+03    0.22145E-04   -0.77193E-05  4780   0.921E-02
   1 F= -.43460664E+03 E0= -.43454335E+03  d E =-.126594E+00
```

The transitions use 540 bands on a 5×5×5 mesh, and are amplified 3e+07 times. These are VASP's rows round the strongest, with the energy in eV on its own scale and ε₂ along xx, yy and zz, cut of the off-diagonal columns, which aren't used:

```
  29030.572231202263      0.465552008896      0.616143312217      0.472303890553
  29030.597001484482      0.384254090466      0.609000450305      0.525149317327
  29030.621771766702      0.358640882748      0.614257249040      0.620781211971
  29030.646542048922      0.404720952520      0.630805435151      0.681666283540
  29030.671312331142      0.491717451414      0.645919234388      0.671680460157
  29030.696082613362      0.585161059241      0.650162970198      0.642349335641
  29030.720852895582      0.648716842741      0.624844019142      0.620345814636
  29030.745623177801      0.649304678848      0.574513147206      0.574240043853
  29030.770393460021      0.570555789431      0.537699301139      0.511445499222
  29030.795163742245      0.442624012073      0.521049783481      0.475065929389
  29030.819934024465      0.358394457443      0.488225977559      0.463288324403
  29030.844704306684      0.391219261708      0.425651868744      0.446956114832
  29030.869474588904      0.508151685960      0.370643506484      0.427701206965
```

In the strongest row the mean of xx, yy and zz is 0.631, so before any further broadening σ = 29030.7 eV × (0.631/3e+07) × 588 Å³/(ħc = 1973.3 eV Å) = 0.0182 Mb, as 1 Å² is 100 Mb. The table's scale differs from the bands' by a constant, and on theirs that row is at 23.32 eV.

With the PAW file's arbitrary constant, the hole changes the energy by (-434.543) − (-692.202) = 257.659 eV, and the lowest empty level is at 8.609 eV, with the Fermi level at 8.595. So on the scale with that constant, which isn't the photon's energy, the transitions begin at 257.673 eV. This site stands for Sn2.

## Ca2NiSn2, a competing phase

Within 0.02 Å its space group is C2/m, and its cell of 10 atoms has these vectors in Å, which fix x, y and z: a₁ = (0.0000, -4.5294, 0.0000); a₂ = (-5.5317, 2.2647, 0.0008); a₃ = (-0.4120, 2.2647, -9.6730). Each atom's number in VASP's tables for this cell (a supercell has its own), its site and its fractional coordinates are:

```
  1 Ca1   0.81435 0.73740 0.89130
  2 Ca2   0.99908 0.33209 0.66606
  3 Ca2   0.00092 0.66791 0.33394
  4 Ca1   0.18565 0.26259 0.10870
  5 Ni1   0.27891 0.90990 0.64792
  6 Ni1   0.72109 0.09010 0.35208
  7 Sn1   0.51233 0.15283 0.87183
  8 Sn2   0.66405 0.76534 0.56275
  9 Sn2   0.33595 0.23466 0.43725
 10 Sn1   0.48767 0.84717 0.12817
```

| Site | Atoms in the cell | Neighbours (within 1.2 times either atom's nearest, as they are or scaled by covalent radii, with no atom but hydrogen between; a cation among anions lists only those) |
| --- | --- | --- |
| Ca1 | 2 | 6 Sn at 3.18–3.30 Å; 2 Ni at 3.38 Å; 6 Ca at 3.66–4.00 Å |
| Ca2 | 2 | 7 Sn at 3.15–3.42 Å; 4 Ni at 3.19–3.37 Å; 4 Ca at 3.64–3.91 Å |
| Ni1 | 2 | 4 Sn at 2.55–2.66 Å; 6 Ca at 3.19–3.38 Å |
| Sn1 | 2 | 1 Ni at 2.60 Å; 1 Sn at 2.94 Å; 7 Ca at 3.15–3.30 Å |
| Sn2 | 2 | 3 Ni at 2.55–2.66 Å; 6 Ca at 3.18–3.42 Å; 1 Sn at 3.22 Å |

Its holes are made in a supercell of 50 atoms, in which a hole's images lie at least 11.1 Å away. It has no gap, so the electron stays in the cell, at the Fermi level.

A hole in Ca1's 1s shell, on a 4×3×4 mesh. The settings with the hole are below, and then the last cycles without it and with it.

```
ENCUT = 450
LREAL = Auto
NBANDS = 194
ISMEAR = 0
SIGMA = 0.1
NELECT = 343.0
METAGGA = R2SCAN
ICORELEVEL = 2
CLNT = 1
CLN = 1
CLL = 0
CLZ = 1

       N       E                     dE             d eps       ncg     rms          rms(c)
DAV:  24    -0.789659501275E+03    0.27900E-03   -0.74037E-04 14280   0.111E-01    0.458E-02
DAV:  25    -0.789659499415E+03    0.18600E-05   -0.11678E-04  6940   0.671E-02
   1 F= -.78965950E+03 E0= -.78959728E+03  d E =-.124448E+00
the core state eigenenergies are
   1-  1s  -3979.3617  2s   -416.0600  2p   -336.8061

       N       E                     dE             d eps       ncg     rms          rms(c)
DAV:  22    -0.830819126361E+03    0.10249E-03   -0.63941E-04 10060   0.232E-01    0.652E-02
DAV:  23    -0.830819115002E+03    0.11359E-04   -0.21909E-04  8350   0.724E-02
   1 F= -.83081912E+03 E0= -.83075831E+03  d E =-.121617E+00
```

The transitions use 900 bands on a 4×4×4 mesh, and are amplified 600000 times. These are VASP's rows round the strongest, with the energy in eV on its own scale and ε₂ along xx, yy and zz, cut of the off-diagonal columns, which aren't used:

```
   3959.918010593028      0.285319515883      0.167885913550      0.249693240727
   3959.942983694481      0.297862766162      0.156426857084      0.220725835979
   3959.967956795935      0.269127320840      0.155240233746      0.200160714785
   3959.992929897388      0.243613368368      0.173623447498      0.199971858546
   3960.017902998842      0.264138262026      0.207622018184      0.229291850064
   3960.042876100295      0.307439854405      0.236659100748      0.279723998788
   3960.067849201748      0.311254000977      0.235278899657      0.321979316866
   3960.092822303202      0.267686075265      0.204390343003      0.336599648689
   3960.117795404655      0.222566817447      0.167381715640      0.318658092161
   3960.142768506108      0.203442935744      0.140460292658      0.279093335023
   3960.167741607562      0.201934023107      0.127754889709      0.250406501778
   3960.192714709015      0.201998645299      0.126489073215      0.250920466739
   3960.217687810469      0.201257054560      0.131213102419      0.261721243944
```

In the strongest row the mean of xx, yy and zz is 0.29, so before any further broadening σ = 3960.1 eV × (0.29/600000) × 1212 Å³/(ħc = 1973.3 eV Å) = 0.117 Mb, as 1 Å² is 100 Mb. The table's scale differs from the bands' by a constant, and on theirs that row is at 12.92 eV.

With the PAW file's arbitrary constant, the hole changes the energy by (-830.758) − (-789.597) = -41.161 eV, and the lowest empty level is at 4.825 eV, with the Fermi level at 4.820. So on the scale with that constant, which isn't the photon's energy, the transitions begin at -41.156 eV. This site stands for Ca1.

A hole in Ca2's 1s shell, on a 4×3×4 mesh. The settings with the hole are below, and then the last cycles without it and with it.

```
ENCUT = 450
LREAL = Auto
NBANDS = 194
ISMEAR = 0
SIGMA = 0.1
NELECT = 343.0
METAGGA = R2SCAN
ICORELEVEL = 2
CLNT = 1
CLN = 1
CLL = 0
CLZ = 1

       N       E                     dE             d eps       ncg     rms          rms(c)
DAV:  24    -0.789661641338E+03    0.26617E-03   -0.41895E-04 12210   0.881E-02    0.397E-02
DAV:  25    -0.789661636743E+03    0.45947E-05   -0.11626E-04  6700   0.670E-02
   1 F= -.78966164E+03 E0= -.78959943E+03  d E =-.124423E+00
the core state eigenenergies are
   1-  1s  -3979.1889  2s   -415.8771  2p   -336.6240

       N       E                     dE             d eps       ncg     rms          rms(c)
DAV:  19    -0.830980144967E+03    0.76752E-04   -0.58653E-04 13430   0.159E-01    0.303E-01
DAV:  20    -0.830980155446E+03   -0.10479E-04   -0.32020E-04 10810   0.105E-01
   1 F= -.83098016E+03 E0= -.83092041E+03  d E =-.119489E+00
```

The transitions use 900 bands on a 4×4×4 mesh, and are amplified 600000 times. These are VASP's rows round the strongest, with the energy in eV on its own scale and ε₂ along xx, yy and zz, cut of the off-diagonal columns, which aren't used:

```
   3959.959539247986      0.204049698832      0.205790802144      0.133181265734
   3959.984501126282      0.208226871167      0.218516000411      0.134511942733
   3960.009463004579      0.209615694079      0.215420877498      0.153033568052
   3960.034424882876      0.225587849192      0.215109994230      0.184852722200
   3960.059386761172      0.261855078757      0.229501076489      0.215620506946
   3960.084348639469      0.296476057123      0.241424044542      0.234383602934
   3960.109310517765      0.300730030630      0.239788533106      0.241641173837
   3960.134272396062      0.270279443470      0.224933168262      0.236028242039
   3960.159234274358      0.231597866632      0.197603715408      0.214675449667
   3960.184196152655      0.212898258013      0.167721094936      0.189367130407
   3960.209158030952      0.215013460912      0.147661203071      0.183064240982
   3960.234119909248      0.227137400559      0.136858684920      0.198572022002
   3960.259081787544      0.249654006348      0.132304207385      0.215563101009
```

In the strongest row the mean of xx, yy and zz is 0.261, so before any further broadening σ = 3960.1 eV × (0.261/600000) × 1212 Å³/(ħc = 1973.3 eV Å) = 0.106 Mb, as 1 Å² is 100 Mb. The table's scale differs from the bands' by a constant, and on theirs that row is at 12.96 eV.

With the PAW file's arbitrary constant, the hole changes the energy by (-830.920) − (-789.599) = -41.321 eV, and the lowest empty level is at 4.818 eV, with the Fermi level at 4.813. So on the scale with that constant, which isn't the photon's energy, the transitions begin at -41.316 eV. This site stands for Ca2.

A hole in Ni1's 1s shell, on a 4×3×4 mesh. The settings with the hole are below, and then the last cycles without it and with it.

```
ENCUT = 450
LREAL = Auto
NBANDS = 197
ISMEAR = 0
SIGMA = 0.1
NELECT = 349.0
METAGGA = R2SCAN
ICORELEVEL = 2
CLNT = 2
CLN = 1
CLL = 0
CLZ = 1

       N       E                     dE             d eps       ncg     rms          rms(c)
DAV:  23    -0.785569815854E+03    0.15893E-03   -0.98906E-05  6760   0.273E-01    0.183E-01
DAV:  24    -0.785569806652E+03    0.92019E-05   -0.48581E-04 12020   0.887E-02
   1 F= -.78556981E+03 E0= -.78550758E+03  d E =-.124461E+00
the core state eigenenergies are
  21-  1s  -8257.8604  2s   -987.5905  2p   -851.5625

       N       E                     dE             d eps       ncg     rms          rms(c)
DAV:  18    -0.118769860336E+04   -0.46435E-04   -0.59611E-04 11560   0.126E-01    0.509E-02
DAV:  19    -0.118769860508E+04   -0.17232E-05   -0.38396E-05  5930   0.128E-01
   1 F= -.11876986E+04 E0= -.11876386E+04  d E =-.119942E+00
```

The transitions use 900 bands on a 4×4×4 mesh, and are amplified 3e+06 times. These are VASP's rows round the strongest, with the energy in eV on its own scale and ε₂ along xx, yy and zz, cut of the off-diagonal columns, which aren't used:

```
   8219.600109454970      0.184761511539      0.197390816341      0.145597903822
   8219.627038826227      0.178461026524      0.208814033246      0.140135509854
   8219.653968197486      0.171699357261      0.220668708018      0.138896694490
   8219.680897568745      0.190212685332      0.227736096927      0.159031117382
   8219.707826940004      0.226115494316      0.230933948491      0.187236860721
   8219.734756311262      0.252567080403      0.242781956690      0.200385356268
   8219.761685682521      0.248256593927      0.258377797008      0.194573997663
   8219.788615053780      0.209278367620      0.260628329306      0.173471941350
   8219.815544425039      0.162431474552      0.249717948660      0.143962540924
   8219.842473796296      0.136091804538      0.248232008221      0.122360331869
   8219.869403167555      0.131281566807      0.268099206713      0.122780614549
   8219.896332538814      0.134600470132      0.282716686059      0.141416628872
   8219.923261910071      0.139987686978      0.261795436486      0.155980133297
```

In the strongest row the mean of xx, yy and zz is 0.234, so before any further broadening σ = 8219.8 eV × (0.234/3e+06) × 1212 Å³/(ħc = 1973.3 eV Å) = 0.0393 Mb, as 1 Å² is 100 Mb. The table's scale differs from the bands' by a constant, and on theirs that row is at 16.00 eV.

With the PAW file's arbitrary constant, the hole changes the energy by (-1187.639) − (-785.508) = -402.131 eV, and the lowest empty level is at 4.772 eV, with the Fermi level at 4.763. So on the scale with that constant, which isn't the photon's energy, the transitions begin at -402.122 eV. This site stands for Ni1.

A hole in Sn1's 1s shell, on a 4×3×4 mesh. The settings with the hole are below, and then the last cycles without it and with it.

```
ENCUT = 450
LREAL = Auto
NBANDS = 198
ISMEAR = 0
SIGMA = 0.1
NELECT = 351.0
METAGGA = R2SCAN
ICORELEVEL = 2
CLNT = 3
CLN = 1
CLL = 0
CLZ = 1

       N       E                     dE             d eps       ncg     rms          rms(c)
DAV:  25    -0.784730260067E+03    0.15255E-03   -0.29219E-05  5980   0.585E-02    0.170E-02
DAV:  26    -0.784730245695E+03    0.14372E-04   -0.22818E-05  5980   0.462E-02
   1 F= -.78473025E+03 E0= -.78466803E+03  d E =-.124428E+00
the core state eigenenergies are
  31-  1s -29115.7291  2s  -4412.4792  2p  -3966.2880  3s   -854.6449  3p   -707.6212
       3d   -481.3605  4s   -131.7808  4p    -86.8503

       N       E                     dE             d eps       ncg     rms          rms(c)
DAV:  14    -0.527854476995E+03    0.10770E-03   -0.52464E-04 11120   0.185E-01    0.715E-02
DAV:  15    -0.527854469549E+03    0.74457E-05   -0.28797E-04 10060   0.120E-01
   1 F= -.52785447E+03 E0= -.52779506E+03  d E =-.118820E+00
```

The transitions use 900 bands on a 4×4×4 mesh, and are amplified 3e+07 times. These are VASP's rows round the strongest, with the energy in eV on its own scale and ε₂ along xx, yy and zz, cut of the off-diagonal columns, which aren't used:

```
  29017.539385958164      0.319476841006      0.200416124318      0.255695790129
  29017.564112233507      0.331544711179      0.207651606822      0.267568842826
  29017.588838508847      0.342736470350      0.217058597642      0.284909091245
  29017.613564784191      0.358283975321      0.231643589588      0.304629979765
  29017.638291059531      0.388025899823      0.249467846579      0.330745279999
  29017.663017334871      0.420787333476      0.262006988223      0.361450100588
  29017.687743610215      0.431243634206      0.256004561786      0.385707166790
  29017.712469885555      0.417182817017      0.229137040967      0.389435043401
  29017.737196160899      0.405473979709      0.201948705171      0.371609383990
  29017.761922436239      0.410535778226      0.200707824764      0.349065377368
  29017.786648711583      0.415879579719      0.229966938254      0.328646348586
  29017.811374986923      0.402351007786      0.269116479601      0.302190482894
  29017.836101262263      0.366819963756      0.294525232110      0.270746960785
```

In the strongest row the mean of xx, yy and zz is 0.358, so before any further broadening σ = 29017.7 eV × (0.358/3e+07) × 1212 Å³/(ħc = 1973.3 eV Å) = 0.0212 Mb, as 1 Å² is 100 Mb. The table's scale differs from the bands' by a constant, and on theirs that row is at 10.28 eV.

With the PAW file's arbitrary constant, the hole changes the energy by (-527.795) − (-784.668) = 256.873 eV, and the lowest empty level is at 4.819 eV, with the Fermi level at 4.813. So on the scale with that constant, which isn't the photon's energy, the transitions begin at 256.879 eV. This site stands for Sn1.

A hole in Sn2's 1s shell, on a 4×3×4 mesh. The settings with the hole are below, and then the last cycles without it and with it.

```
ENCUT = 450
LREAL = Auto
NBANDS = 198
ISMEAR = 0
SIGMA = 0.1
NELECT = 351.0
METAGGA = R2SCAN
ICORELEVEL = 2
CLNT = 3
CLN = 1
CLL = 0
CLZ = 1

       N       E                     dE             d eps       ncg     rms          rms(c)
DAV:  24    -0.784710662340E+03   -0.23048E-04   -0.15211E-03 10580   0.184E-01    0.830E-02
DAV:  25    -0.784710626162E+03    0.36178E-04   -0.15177E-04  7800   0.912E-02
   1 F= -.78471063E+03 E0= -.78464840E+03  d E =-.124460E+00
the core state eigenenergies are
  31-  1s -29115.9736  2s  -4412.7086  2p  -3966.5176  3s   -854.8850  3p   -707.8612
       3d   -481.5983  4s   -132.0470  4p    -87.1192

       N       E                     dE             d eps       ncg     rms          rms(c)
DAV:  15    -0.527604229919E+03    0.60114E-04   -0.35784E-04 11400   0.169E-01    0.640E-02
DAV:  16    -0.527604249621E+03   -0.19702E-04   -0.18776E-04  9050   0.893E-02
   1 F= -.52760425E+03 E0= -.52754451E+03  d E =-.119484E+00
```

The transitions use 900 bands on a 4×4×4 mesh, and are amplified 3e+07 times. These are VASP's rows round the strongest, with the energy in eV on its own scale and ε₂ along xx, yy and zz, cut of the off-diagonal columns, which aren't used:

```
  29018.042012851234      0.378955925913      0.253246109627      0.409215669776
  29018.066740035410      0.400563402772      0.260911991938      0.421723107961
  29018.091467219590      0.388051508969      0.275732422707      0.426542154421
  29018.116194403770      0.376514451988      0.308061314912      0.437785194121
  29018.140921587947      0.390112478326      0.348404932064      0.441443437169
  29018.165648772127      0.415489945112      0.375157454805      0.429803685596
  29018.190375956307      0.433906181970      0.379780571266      0.416408418268
  29018.215103140483      0.427105901461      0.365379921033      0.412118182154
  29018.239830324663      0.385528891328      0.337232388691      0.407489171073
  29018.264557508843      0.328936606893      0.302065516682      0.388079187129
  29018.289284693019      0.285601278786      0.265233460214      0.357924990150
  29018.314011877199      0.263462388334      0.229128158929      0.322950694461
  29018.338739061379      0.250117257238      0.199200726848      0.278529291239
```

In the strongest row the mean of xx, yy and zz is 0.41, so before any further broadening σ = 29018.2 eV × (0.41/3e+07) × 1212 Å³/(ħc = 1973.3 eV Å) = 0.0244 Mb, as 1 Å² is 100 Mb. The table's scale differs from the bands' by a constant, and on theirs that row is at 10.79 eV.

With the PAW file's arbitrary constant, the hole changes the energy by (-527.545) − (-784.648) = 257.104 eV, and the lowest empty level is at 4.799 eV, with the Fermi level at 4.791. So on the scale with that constant, which isn't the photon's energy, the transitions begin at 257.111 eV. This site stands for Sn2.

## The spectra

Each is the mean over directions and sites, broadened by a Gaussian of 0.7 eV and a Lorentzian of 0.4 eV. Energies are counted from where the reference's curve first reaches half its greatest height. Two crystals' maxima need not be the same features. So the reference's whole curve is moved, in steps of 0.01 eV up to 4 either way, and scaled, until it fits the other best by least squares, leaving out the last 4 eV. The misfit is the root mean square of what is left, as a share of the curve's own, and the shift is given only where that is under 15%. Transitions are kept up to 20 eV above the lowest empty level, or until bands run out, so an edge with weak low states ends soon after its main peak. A charged cell's images would raise a tightly bound final state by their energy and lower a free one by as much, so they aren't corrected for. The error bar is the largest of the difference between two crystals' image energies, the fit's own uncertainty, taken as half the range of shifts whose misfit is within a tenth of the best, and the spectra's step of 0.05 eV. In S1 these sites' edges stand in for their element's other sites: Ni2 and Ni3 (of 3 sites).

The transitions of Ni were kept only up to 20 eV above the lowest empty level. In other compounds a longer range often showed a further peak of a transition metal beyond such a curve's end, at times the highest, and could change its zero, misfit and shift. So those hold here only for the range that is drawn.

### Ca

The curves' zero, the half height of CaNi4Sn2's, lies at -38.46 eV on the scale with the file's constant. The cross-sections are in Mb per atom.

| Energy (eV) | CaNi5Sn3 (S1) | CaNi4Sn2 | Ca2NiSn2 |
| --- | --- | --- | --- |
| -5.85 | 0.000112 | 0.000181 | 0.000139 |
| -5.60 | 0.000135 | 0.000228 | 0.000167 |
| -5.35 | 0.000166 | 0.000279 | 0.000199 |
| -5.10 | 0.000207 | 0.000341 | 0.000241 |
| -4.85 | 0.000262 | 0.000415 | 0.000293 |
| -4.60 | 0.000335 | 0.000502 | 0.000362 |
| -4.35 | 0.000438 | 0.000614 | 0.000456 |
| -4.10 | 0.000586 | 0.000775 | 0.000587 |
| -3.85 | 0.000823 | 0.00103 | 0.000793 |
| -3.60 | 0.00128 | 0.00151 | 0.00117 |
| -3.35 | 0.00229 | 0.00251 | 0.00195 |
| -3.10 | 0.00435 | 0.00453 | 0.00342 |
| -2.85 | 0.00744 | 0.00772 | 0.00558 |
| -2.60 | 0.0103 | 0.0112 | 0.00801 |
| -2.35 | 0.0116 | 0.0135 | 0.0105 |
| -2.10 | 0.011 | 0.014 | 0.0133 |
| -1.85 | 0.00947 | 0.0133 | 0.0155 |
| -1.60 | 0.0079 | 0.0126 | 0.0159 |
| -1.35 | 0.00686 | 0.013 | 0.0146 |
| -1.10 | 0.00656 | 0.015 | 0.0132 |
| -0.85 | 0.00684 | 0.0185 | 0.0124 |
| -0.60 | 0.00745 | 0.0238 | 0.0125 |
| -0.35 | 0.00851 | 0.0303 | 0.0133 |
| -0.10 | 0.0106 | 0.0358 | 0.0147 |
| +0.15 | 0.014 | 0.0383 | 0.0163 |
| +0.40 | 0.0185 | 0.0379 | 0.0181 |
| +0.65 | 0.0234 | 0.0359 | 0.0201 |
| +0.90 | 0.0281 | 0.0329 | 0.0227 |
| +1.15 | 0.0324 | 0.029 | 0.0256 |
| +1.40 | 0.0359 | 0.0257 | 0.028 |
| +1.65 | 0.0378 | 0.0247 | 0.0294 |
| +1.90 | 0.0378 | 0.0262 | 0.0304 |
| +2.15 | 0.0372 | 0.0288 | 0.0326 |
| +2.40 | 0.0372 | 0.0319 | 0.0363 |
| +2.65 | 0.0377 | 0.0355 | 0.041 |
| +2.90 | 0.0384 | 0.039 | 0.0461 |
| +3.15 | 0.0391 | 0.0416 | 0.0509 |
| +3.40 | 0.0402 | 0.0435 | 0.0555 |
| +3.65 | 0.0427 | 0.046 | 0.0602 |
| +3.90 | 0.0474 | 0.0491 | 0.0653 |
| +4.15 | 0.0539 | 0.0514 | 0.07 |
| +4.40 | 0.061 | 0.0527 | 0.0739 |
| +4.65 | 0.0687 | 0.0534 | 0.0774 |
| +4.90 | 0.0762 | 0.0535 | 0.0805 |
| +5.15 | 0.0814 | 0.0529 | 0.0819 |
| +5.40 | 0.083 | 0.0529 | 0.0805 |
| +5.65 | 0.0813 | 0.0536 | 0.0767 |
| +5.90 | 0.0777 | 0.0545 | 0.0717 |
| +6.15 | 0.0745 | 0.0568 | 0.0666 |
| +6.40 | 0.0727 | 0.0611 | 0.0621 |
| +6.65 | 0.0716 | 0.0658 | 0.0581 |
| +6.90 | 0.0704 | 0.0702 | 0.0551 |
| +7.15 | 0.0692 | 0.0736 | 0.0535 |
| +7.40 | 0.0677 | 0.0739 | 0.0529 |
| +7.65 | 0.0658 | 0.0698 | 0.0525 |
| +7.90 | 0.0636 | 0.0631 | 0.0518 |
| +8.15 | 0.0616 | 0.0562 | 0.0514 |
| +8.40 | 0.06 | 0.0499 | 0.0517 |
| +8.65 | 0.0582 | 0.0456 | 0.0519 |
| +8.90 | 0.0552 | 0.0444 | 0.0517 |
| +9.15 | 0.0512 | 0.0451 | 0.0512 |
| +9.40 | 0.0478 | 0.046 | 0.051 |
| +9.65 | 0.0474 | 0.0467 | 0.0513 |
| +9.90 | 0.0502 | 0.0475 | 0.0525 |
| +10.15 | 0.0535 | 0.0495 | 0.0539 |
| +10.40 | 0.0554 | 0.0534 | 0.0553 |
| +10.65 | 0.0558 | 0.0582 | 0.057 |
| +10.90 | 0.055 | 0.0622 | 0.0591 |
| +11.15 | 0.0531 | 0.0637 | 0.0605 |
| +11.40 | 0.0509 | 0.0638 | 0.0607 |
| +11.65 | 0.0493 | 0.0639 | 0.0602 |
| +11.90 | 0.0488 | 0.0633 | 0.0598 |
| +12.15 | 0.0489 | 0.0608 | 0.0593 |
| +12.40 | 0.0488 | 0.0573 | 0.0584 |
| +12.65 | 0.0482 | 0.0544 | 0.0575 |
| +12.90 | 0.0466 | 0.0529 | 0.0573 |
| +13.15 | 0.0446 | 0.053 | 0.0571 |
| +13.40 | 0.0436 | 0.0541 | 0.0563 |
| +13.65 | 0.0448 | 0.0554 | 0.055 |
| +13.90 | 0.0472 | 0.056 | 0.0535 |
| +14.15 | 0.0492 | 0.0559 | 0.0522 |
| +14.40 | 0.0497 | 0.0553 | 0.0509 |
| +14.65 | 0.0487 | 0.0544 | 0.0494 |
| +14.90 | 0.0472 | 0.0536 | 0.0476 |
| +15.15 | 0.0467 | 0.0532 | 0.0456 |
| +15.40 | 0.0471 | 0.0529 | 0.0436 |
| +15.65 | 0.0476 | 0.0518 | 0.042 |
| +15.90 | 0.0477 | 0.0489 | 0.0408 |

### Ni

The curves' zero, the half height of CaNi4Sn2's, lies at -395.02 eV on the scale with the file's constant. The cross-sections are in Mb per atom.

| Energy (eV) | CaNi5Sn3 (S1) | CaNi4Sn2 | Ni3Sn2 | Ca2NiSn2 |
| --- | --- | --- | --- | --- |
| -10.10 | 0.000115 | 0.000118 | 0.0000741 | 0.000108 |
| -9.85 | 0.000139 | 0.000143 | 0.000088 | 0.00013 |
| -9.60 | 0.000167 | 0.000172 | 0.000105 | 0.000157 |
| -9.35 | 0.000202 | 0.00021 | 0.000126 | 0.000191 |
| -9.10 | 0.000246 | 0.000257 | 0.000152 | 0.000232 |
| -8.85 | 0.000303 | 0.000317 | 0.000184 | 0.000289 |
| -8.60 | 0.000381 | 0.000397 | 0.000227 | 0.000369 |
| -8.35 | 0.000493 | 0.000517 | 0.000286 | 0.000493 |
| -8.10 | 0.000676 | 0.000719 | 0.000375 | 0.000714 |
| -7.85 | 0.00102 | 0.00112 | 0.000527 | 0.00118 |
| -7.60 | 0.00177 | 0.00199 | 0.00083 | 0.0022 |
| -7.35 | 0.00332 | 0.00368 | 0.00147 | 0.00403 |
| -7.10 | 0.00581 | 0.00612 | 0.00264 | 0.00626 |
| -6.85 | 0.00858 | 0.00849 | 0.00421 | 0.00781 |
| -6.60 | 0.0105 | 0.00995 | 0.00565 | 0.00829 |
| -6.35 | 0.0112 | 0.0103 | 0.00662 | 0.00837 |
| -6.10 | 0.011 | 0.0098 | 0.0072 | 0.00858 |
| -5.85 | 0.0104 | 0.00899 | 0.0076 | 0.00869 |
| -5.60 | 0.00961 | 0.00849 | 0.00789 | 0.00839 |
| -5.35 | 0.00887 | 0.00856 | 0.00803 | 0.00795 |
| -5.10 | 0.00832 | 0.00925 | 0.00801 | 0.00773 |
| -4.85 | 0.00806 | 0.0104 | 0.00791 | 0.0079 |
| -4.60 | 0.00833 | 0.0117 | 0.00793 | 0.00864 |
| -4.35 | 0.00945 | 0.013 | 0.00817 | 0.00988 |
| -4.10 | 0.0111 | 0.014 | 0.00855 | 0.011 |
| -3.85 | 0.0123 | 0.0149 | 0.00895 | 0.0114 |
| -3.60 | 0.013 | 0.0153 | 0.00931 | 0.0113 |
| -3.35 | 0.0132 | 0.015 | 0.00964 | 0.0112 |
| -3.10 | 0.0133 | 0.0139 | 0.00997 | 0.0112 |
| -2.85 | 0.0131 | 0.0127 | 0.0104 | 0.0115 |
| -2.60 | 0.0127 | 0.0119 | 0.0111 | 0.012 |
| -2.35 | 0.0125 | 0.0117 | 0.012 | 0.0129 |
| -2.10 | 0.0127 | 0.0117 | 0.0131 | 0.0145 |
| -1.85 | 0.0132 | 0.0116 | 0.0139 | 0.0168 |
| -1.60 | 0.0138 | 0.0113 | 0.0146 | 0.019 |
| -1.35 | 0.0144 | 0.0111 | 0.0152 | 0.0204 |
| -1.10 | 0.015 | 0.0112 | 0.0159 | 0.0205 |
| -0.85 | 0.0155 | 0.0118 | 0.0169 | 0.0198 |
| -0.60 | 0.0158 | 0.0129 | 0.018 | 0.0191 |
| -0.35 | 0.0163 | 0.0144 | 0.0191 | 0.0192 |
| -0.10 | 0.0171 | 0.0161 | 0.0203 | 0.02 |
| +0.15 | 0.0178 | 0.0177 | 0.0213 | 0.0213 |
| +0.40 | 0.0186 | 0.0192 | 0.0225 | 0.0231 |
| +0.65 | 0.0199 | 0.0205 | 0.0242 | 0.0248 |
| +0.90 | 0.0214 | 0.0215 | 0.0267 | 0.0262 |
| +1.15 | 0.0226 | 0.0225 | 0.0294 | 0.027 |
| +1.40 | 0.0232 | 0.0234 | 0.0311 | 0.027 |
| +1.65 | 0.0237 | 0.0241 | 0.0315 | 0.0264 |
| +1.90 | 0.0244 | 0.0249 | 0.031 | 0.0259 |
| +2.15 | 0.0253 | 0.0255 | 0.0296 | 0.0255 |
| +2.40 | 0.0257 | 0.0259 | 0.0277 | 0.025 |
| +2.65 | 0.0254 | 0.0261 | 0.0263 | 0.0246 |
| +2.90 | 0.0251 | 0.0264 | 0.0258 | 0.0248 |
| +3.15 | 0.0254 | 0.0266 | 0.0258 | 0.0259 |
| +3.40 | 0.0262 | 0.0265 | 0.0257 | 0.0272 |
| +3.65 | 0.0273 | 0.0265 | 0.0253 | 0.0283 |
| +3.90 | 0.0285 | 0.0269 | 0.0247 | 0.0292 |
| +4.15 | 0.0297 | 0.0274 | 0.0242 | 0.0303 |
| +4.40 | 0.0304 | 0.0281 | 0.0242 | 0.0313 |
| +4.65 | 0.0304 | 0.029 | 0.0247 | 0.0318 |
| +4.90 | 0.0298 | 0.0303 | 0.025 | 0.0315 |
| +5.15 | 0.0291 | 0.0316 | 0.025 | 0.0305 |
| +5.40 | 0.0289 | 0.0324 | 0.025 | 0.0295 |
| +5.65 | 0.0299 | 0.0326 | 0.0255 | 0.0291 |
| +5.90 | 0.0308 | 0.0328 | 0.0263 | 0.0287 |
| +6.15 | 0.0304 | 0.0332 | 0.0269 | 0.028 |
| +6.40 | 0.0291 | 0.0333 | 0.0272 | 0.0272 |
| +6.65 | 0.0282 | 0.0326 | 0.0273 | 0.0267 |
| +6.90 | 0.028 | 0.0316 | 0.0271 | 0.0261 |
| +7.15 | 0.0282 | 0.0307 | 0.0267 | 0.0252 |
| +7.40 | 0.028 | 0.03 | 0.0267 | 0.0243 |
| +7.65 | 0.0274 | 0.0293 | 0.0273 | 0.0238 |
| +7.90 | 0.0267 | 0.0284 | 0.0281 | 0.0239 |
| +8.15 | 0.0262 | 0.0276 | 0.0285 | 0.0241 |
| +8.40 | 0.0254 | 0.0271 | 0.0284 | 0.0245 |
| +8.65 | 0.0246 | 0.027 | 0.0282 | 0.0249 |
| +8.90 | 0.0243 | 0.0271 | 0.0282 | 0.0252 |
| +9.15 | 0.0249 | 0.0272 | 0.0285 | 0.0254 |
| +9.40 | 0.0265 | 0.0272 | 0.0293 | 0.0254 |
| +9.65 | 0.0285 | 0.0273 | 0.0304 | 0.0252 |
| +9.90 | 0.0295 | 0.0277 | 0.0313 | 0.0249 |
| +10.15 | 0.0291 | 0.0278 | 0.0317 | 0.0245 |
| +10.40 | 0.0279 | 0.0277 | 0.0321 | 0.0242 |
| +10.65 | 0.0269 | 0.0271 | 0.0326 | 0.024 |
| +10.90 | 0.0266 | 0.0265 | 0.0325 | 0.0238 |
| +11.15 | 0.0265 | 0.0257 | 0.0314 | 0.0235 |
| +11.40 | 0.0263 | 0.0247 | 0.0298 | 0.0232 |
| +11.65 | 0.026 | 0.0236 | 0.0284 | 0.0228 |
| +11.90 |  |  | 0.0271 |  |

### Sn

The curves' zero, the half height of CaNi4Sn2's, lies at 257.73 eV on the scale with the file's constant. The cross-sections are in Mb per atom.

| Energy (eV) | CaNi5Sn3 (S1) | CaNi4Sn2 | Ni3Sn2 | Ca2NiSn2 |
| --- | --- | --- | --- | --- |
| -3.85 | 0.0000712 | 0.0000651 | 0.0000608 | 0.0000787 |
| -3.60 | 0.000083 | 0.0000768 | 0.000074 | 0.0000929 |
| -3.35 | 0.0000993 | 0.0000903 | 0.0000897 | 0.00011 |
| -3.10 | 0.00012 | 0.000106 | 0.000108 | 0.000131 |
| -2.85 | 0.000143 | 0.000126 | 0.00013 | 0.000159 |
| -2.60 | 0.000173 | 0.000152 | 0.000156 | 0.000194 |
| -2.35 | 0.000211 | 0.000184 | 0.000189 | 0.000243 |
| -2.10 | 0.00026 | 0.000228 | 0.000228 | 0.000314 |
| -1.85 | 0.00033 | 0.000291 | 0.000277 | 0.00043 |
| -1.60 | 0.000436 | 0.000386 | 0.000344 | 0.000649 |
| -1.35 | 0.000616 | 0.00055 | 0.00044 | 0.00111 |
| -1.10 | 0.00098 | 0.000881 | 0.000593 | 0.00201 |
| -0.85 | 0.00175 | 0.0016 | 0.000879 | 0.00341 |
| -0.60 | 0.00316 | 0.00293 | 0.00147 | 0.00498 |
| -0.35 | 0.00512 | 0.00475 | 0.00262 | 0.00626 |
| -0.10 | 0.00704 | 0.00646 | 0.00432 | 0.00715 |
| +0.15 | 0.00831 | 0.00748 | 0.00613 | 0.00772 |
| +0.40 | 0.00875 | 0.00772 | 0.00758 | 0.00778 |
| +0.65 | 0.00867 | 0.00745 | 0.00861 | 0.00744 |
| +0.90 | 0.00842 | 0.00713 | 0.00945 | 0.00719 |
| +1.15 | 0.00814 | 0.007 | 0.0102 | 0.00708 |
| +1.40 | 0.00785 | 0.00707 | 0.0107 | 0.00685 |
| +1.65 | 0.00759 | 0.00726 | 0.011 | 0.00653 |
| +1.90 | 0.00752 | 0.00732 | 0.0114 | 0.00641 |
| +2.15 | 0.00789 | 0.0071 | 0.0119 | 0.0065 |
| +2.40 | 0.00879 | 0.00677 | 0.0126 | 0.0067 |
| +2.65 | 0.0097 | 0.00661 | 0.0133 | 0.00698 |
| +2.90 | 0.0101 | 0.00674 | 0.0139 | 0.00742 |
| +3.15 | 0.0103 | 0.00713 | 0.0142 | 0.00799 |
| +3.40 | 0.0105 | 0.00773 | 0.0142 | 0.00863 |
| +3.65 | 0.0109 | 0.00854 | 0.0139 | 0.00935 |
| +3.90 | 0.0113 | 0.00957 | 0.0136 | 0.0104 |
| +4.15 | 0.0117 | 0.0106 | 0.0135 | 0.0119 |
| +4.40 | 0.0123 | 0.0114 | 0.0135 | 0.0137 |
| +4.65 | 0.0129 | 0.0121 | 0.0132 | 0.0151 |
| +4.90 | 0.0136 | 0.0127 | 0.0128 | 0.0159 |
| +5.15 | 0.014 | 0.0132 | 0.0125 | 0.0159 |
| +5.40 | 0.0142 | 0.0136 | 0.0126 | 0.0151 |
| +5.65 | 0.0144 | 0.0138 | 0.0128 | 0.0138 |
| +5.90 | 0.0143 | 0.0137 | 0.0126 | 0.0123 |
| +6.15 | 0.0138 | 0.0135 | 0.0121 | 0.0113 |
| +6.40 | 0.013 | 0.0131 | 0.0112 | 0.0108 |
| +6.65 | 0.0124 | 0.0127 | 0.0103 | 0.0108 |
| +6.90 | 0.0121 | 0.0124 | 0.00942 | 0.0111 |
| +7.15 | 0.0119 | 0.0125 | 0.00869 | 0.0115 |
| +7.40 | 0.0115 | 0.0127 | 0.00843 | 0.0119 |
| +7.65 | 0.0111 | 0.013 | 0.00872 | 0.0122 |
| +7.90 | 0.0108 | 0.0133 | 0.00928 | 0.0122 |
| +8.15 | 0.0106 | 0.0134 | 0.00977 | 0.0121 |
| +8.40 | 0.0103 | 0.0133 | 0.0101 | 0.012 |
| +8.65 | 0.0101 | 0.0132 | 0.01 | 0.0118 |
| +8.90 | 0.01 | 0.0129 | 0.00976 | 0.0117 |
| +9.15 | 0.0101 | 0.0126 | 0.00945 | 0.0117 |
| +9.40 | 0.0103 | 0.0124 | 0.00936 | 0.0118 |
| +9.65 | 0.0106 | 0.0125 | 0.00952 | 0.0118 |
| +9.90 | 0.0107 | 0.0126 | 0.00979 | 0.0117 |
| +10.15 | 0.0106 | 0.0126 | 0.00997 | 0.0115 |
| +10.40 | 0.0105 | 0.0126 | 0.01 | 0.0113 |
| +10.65 | 0.0104 | 0.0124 | 0.0101 | 0.011 |
| +10.90 | 0.0104 | 0.0121 | 0.0102 | 0.0107 |
| +11.15 | 0.0105 | 0.0118 | 0.0106 | 0.0104 |
| +11.40 | 0.0105 | 0.0115 | 0.0109 | 0.00999 |
| +11.65 | 0.0105 | 0.0112 | 0.0111 | 0.00956 |
| +11.90 | 0.0105 | 0.0111 | 0.0111 | 0.00916 |
| +12.15 | 0.0104 | 0.0109 | 0.0112 | 0.00877 |
| +12.40 | 0.0104 | 0.0106 | 0.0114 | 0.00834 |
| +12.65 | 0.0105 | 0.0102 | 0.0117 | 0.008 |
| +12.90 | 0.0105 | 0.00993 | 0.0118 | 0.00787 |
| +13.15 | 0.0104 | 0.00961 | 0.0117 | 0.0079 |
| +13.40 | 0.0103 | 0.00929 | 0.0114 | 0.00793 |
| +13.65 | 0.0103 | 0.0091 | 0.0111 | 0.00798 |
| +13.90 | 0.0101 | 0.00918 | 0.011 | 0.00812 |
| +14.15 | 0.00965 | 0.00955 | 0.0111 | 0.00832 |
| +14.40 | 0.0093 | 0.00998 | 0.0114 | 0.00843 |
| +14.65 | 0.00924 | 0.0102 | 0.0116 | 0.00841 |
| +14.90 | 0.00938 | 0.0102 | 0.0115 | 0.00834 |
| +15.15 | 0.00948 | 0.0101 | 0.0113 | 0.00826 |
| +15.40 | 0.00943 | 0.0101 | 0.011 | 0.00816 |
| +15.65 | 0.0094 | 0.0101 | 0.0109 | 0.00806 |
| +15.90 | 0.00957 | 0.0101 | 0.0109 | 0.00803 |
| +16.15 | 0.00996 | 0.00986 | 0.011 | 0.00807 |
| +16.40 | 0.0103 | 0.00951 | 0.0111 | 0.00815 |
| +16.65 | 0.0104 | 0.00919 | 0.011 | 0.00817 |
| +16.90 | 0.0102 | 0.0089 | 0.0106 | 0.00811 |
| +17.15 | 0.00989 | 0.00868 | 0.0102 | 0.00802 |
| +17.40 | 0.00971 | 0.00866 | 0.0098 | 0.00796 |
| +17.65 | 0.00973 | 0.00884 | 0.00953 | 0.00796 |
| +17.90 | 0.00988 | 0.00909 | 0.00925 | 0.00798 |
| +18.15 | 0.00993 | 0.0093 | 0.00894 |  |
| +18.40 | 0.00979 | 0.00937 | 0.00869 |  |
| +18.65 |  |  | 0.00857 |  |

| Element | Phase | Fitted shift (eV) | The fit's uncertainty (eV) | Difference of image energies (eV) |
| --- | --- | --- | --- | --- |
| Ni | CaNi5Sn3 (S1) | -0.13 | 0.30 | none |
| Ni | Ca2NiSn2 | -1.13 | 0.72 | none |
| Sn | CaNi5Sn3 (S1) | -0.32 | 0.40 | none |
| Sn | Ca2NiSn2 | -0.45 | 0.21 | none |

| Element | Phase | Reference | Up to five most prominent maxima, in eV (height in Mb) | Misfit to the reference (%) | Shift that aligns them (eV) |
| --- | --- | --- | --- | --- | --- |
| Ca | CaNi5Sn3 (S1) | CaNi4Sn2 | -2.3 (0.0116), +5.4 (0.083), +10.6 (0.0558), +14.3 (0.0498) | 22.9 | shapes differ |
| Ca | CaNi4Sn2 | CaNi4Sn2 | +0.2 (0.0384), +7.3 (0.0744), +11.7 (0.0639), +14.0 (0.0561) | the reference |  |
| Ca | Ca2NiSn2 | CaNi4Sn2 | -1.7 (0.016), +5.1 (0.0819), +11.3 (0.0607) | 23.7 | shapes differ |
| Ni | CaNi5Sn3 (S1) | CaNi4Sn2 | -6.3 (0.0112), +4.5 (0.0305), +5.9 (0.0308), +9.9 (0.0296) | 8.9 | -0.13 ± 0.30 |
| Ni | CaNi4Sn2 | CaNi4Sn2 | -6.4 (0.0103), -3.6 (0.0153), +6.3 (0.0333) | the reference |  |
| Ni | Ni3Sn2 | CaNi4Sn2 | +1.6 (0.0315), +10.7 (0.0326) | 19.1 | shapes differ |
| Ni | Ca2NiSn2 | CaNi4Sn2 | -5.9 (0.0087), -1.2 (0.0206), +1.2 (0.0271), +4.7 (0.0318), +9.3 (0.0254) | 14.2 | -1.13 ± 0.72 |
| Sn | CaNi5Sn3 (S1) | CaNi4Sn2 | +0.5 (0.00876), +5.8 (0.0144), +9.9 (0.0107), +16.6 (0.0104) | 13.7 | -0.32 ± 0.40 |
| Sn | CaNi4Sn2 | CaNi4Sn2 | +0.4 (0.00772), +5.8 (0.0138), +8.1 (0.0134), +14.7 (0.0102) | the reference |  |
| Sn | Ni3Sn2 | CaNi4Sn2 | +3.2 (0.0143), +8.5 (0.0101), +12.9 (0.0118), +14.7 (0.0116) | 27.0 | shapes differ |
| Sn | Ca2NiSn2 | CaNi4Sn2 | +0.3 (0.00782), +5.1 (0.016), +7.9 (0.0122) | 9.4 | -0.45 ± 0.21 |

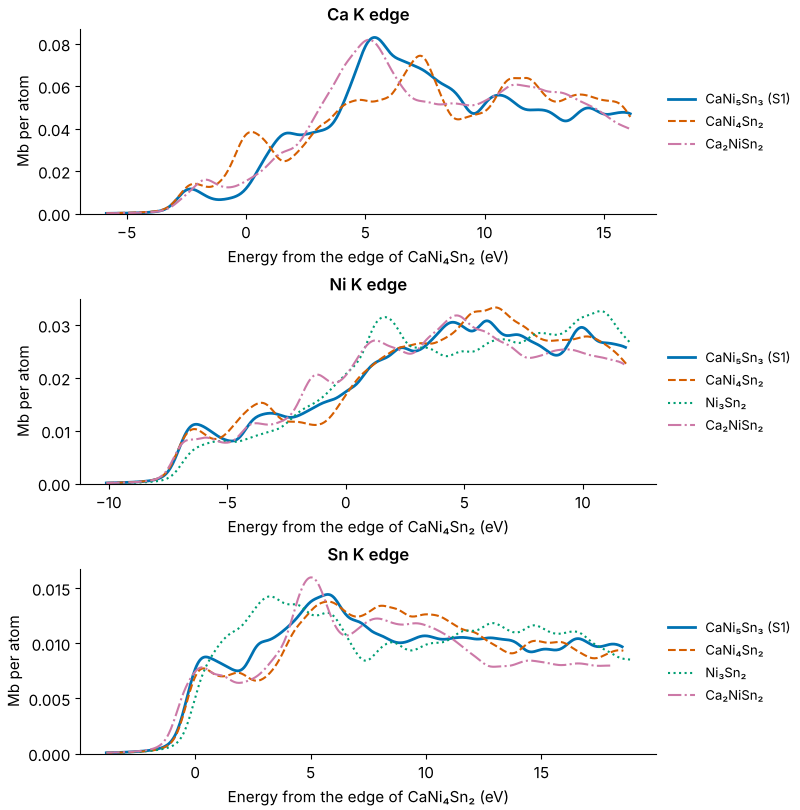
The K edges of a powder of CaNi5Sn3 (S1) and of its competing phases, with a whole core hole, in r²SCAN. Lines are broadened by a Gaussian of 0.7 eV and a Lorentzian of 0.4 eV. The hole's lifetime isn't included, and would blur a heavy element's edge much more.

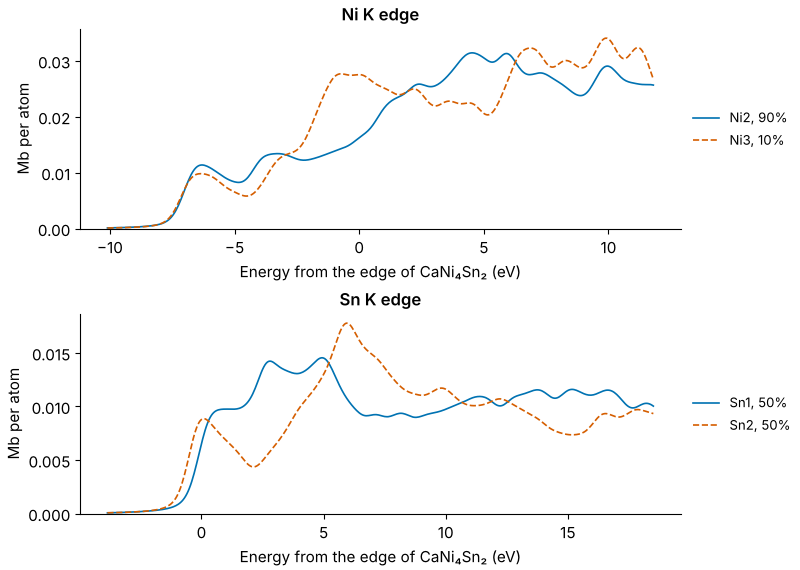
The K edges of single sites of CaNi5Sn3 (S1), each with the share of the element's atoms that it stands for.

## Wall times

Each is the whole time from the start to the converged result. Like runs can differ several times over from one machine to another.

```
VASP, r²SCAN, ground state, a hole in Ca1's 1s and its K edge, CaNi5Sn3 (S1), 36 atoms, 450 eV, 4×4×4 k-points, then 480 bands on 5×5×5: 8.9 min on 60 virtual CPU cores (AMD EPYC)
VASP, r²SCAN, ground state, a hole in Ni2's 1s and its K edge, CaNi5Sn3 (S1), 36 atoms, 450 eV, 4×4×4 k-points, then 480 bands on 5×5×5: 24.4 min on 60 virtual CPU cores (AMD EPYC)
VASP, r²SCAN, ground state, a hole in Ni3's 1s and its K edge, CaNi5Sn3 (S1), 36 atoms, 450 eV, 4×4×4 k-points, then 480 bands on 5×5×5: 8.6 min on 60 virtual CPU cores (AMD EPYC)
VASP, r²SCAN, ground state, a hole in Sn1's 1s and its K edge, CaNi5Sn3 (S1), 36 atoms, 450 eV, 4×4×4 k-points, then 480 bands on 5×5×5: 10.4 min on 60 virtual CPU cores (AMD EPYC)
VASP, r²SCAN, ground state, a hole in Sn2's 1s and its K edge, CaNi5Sn3 (S1), 36 atoms, 450 eV, 4×4×4 k-points, then 480 bands on 5×5×5: 17.5 min on 60 virtual CPU cores (AMD EPYC)
VASP, r²SCAN, ground state, a hole in Ca1's 1s and its K edge, CaNi4Sn2, 56 atoms, 450 eV, 4×4×4 k-points, then 780 bands on 4×4×5: 16.7 min on 60 virtual CPU cores (AMD EPYC)
VASP, r²SCAN, ground state, a hole in Ni1's 1s and its K edge, CaNi4Sn2, 56 atoms, 450 eV, 4×4×4 k-points, then 780 bands on 4×4×5: 48.6 min on 60 virtual CPU cores (Intel(R) Xeon(R) Processor)
VASP, r²SCAN, ground state, a hole in Sn1's 1s and its K edge, CaNi4Sn2, 56 atoms, 450 eV, 4×4×4 k-points, then 780 bands on 4×4×5: 23.9 min on 60 virtual CPU cores (AMD EPYC)
VASP, r²SCAN, ground state, a hole in Ni1's 1s and its K edge, Ni3Sn2, 40 atoms, 450 eV, 4×4×4 k-points, then 540 bands on 5×5×5: 10.0 min on 60 virtual CPU cores (AMD EPYC)
VASP, r²SCAN, ground state, a hole in Ni2's 1s and its K edge, Ni3Sn2, 40 atoms, 450 eV, 4×4×4 k-points, then 540 bands on 5×5×5: 19.8 min on 60 virtual CPU cores (AMD EPYC)
VASP, r²SCAN, ground state, a hole in Sn1's 1s and its K edge, Ni3Sn2, 40 atoms, 450 eV, 4×4×4 k-points, then 540 bands on 5×5×5: 20.8 min on 60 virtual CPU cores (AMD EPYC)
VASP, r²SCAN, ground state, a hole in Sn2's 1s and its K edge, Ni3Sn2, 40 atoms, 450 eV, 4×4×4 k-points, then 540 bands on 5×5×5: 10.0 min on 60 virtual CPU cores (AMD EPYC)
VASP, r²SCAN, ground state, a hole in Ca1's 1s and its K edge, Ca2NiSn2, 50 atoms, 450 eV, 4×3×4 k-points, then 900 bands on 4×4×4: 43.4 min on 60 virtual CPU cores (AMD EPYC)
VASP, r²SCAN, ground state, a hole in Ca2's 1s and its K edge, Ca2NiSn2, 50 atoms, 450 eV, 4×3×4 k-points, then 900 bands on 4×4×4: 40.4 min on 60 virtual CPU cores (AMD EPYC)
VASP, r²SCAN, ground state, a hole in Ni1's 1s and its K edge, Ca2NiSn2, 50 atoms, 450 eV, 4×3×4 k-points, then 900 bands on 4×4×4: 36.1 min on 60 virtual CPU cores (AMD EPYC)
VASP, r²SCAN, ground state, a hole in Sn1's 1s and its K edge, Ca2NiSn2, 50 atoms, 450 eV, 4×3×4 k-points, then 900 bands on 4×4×4: 41.9 min on 60 virtual CPU cores (AMD EPYC)
VASP, r²SCAN, ground state, a hole in Sn2's 1s and its K edge, Ca2NiSn2, 50 atoms, 450 eV, 4×3×4 k-points, then 900 bands on 4×4×4: 50.9 min on 60 virtual CPU cores (AMD EPYC)
```
